# Phonon polaritons: Cs3K4Hg9Au2Cl27, polymorph F1

The nominal charges in Cs3K4Hg9Au2Cl27 are Cs +1, K +1, Hg +2, Au +1 and Cl -1.

## Ordering F1-1 (P1)

It stands for 51% of the polymorph at 300 K. Its modes are its own, so what follows isn't averaged with other orderings.

The modes are from r²SCAN+rVV10, and the response to a field from r²SCAN, in our DFT code.

Light and a polar vibration of the same frequency mix into a phonon polariton. Its wave vector is k = 2πν√ε(ν), where ε(ν) is ε∞ plus each mode's S/(ν₀² − ν²). The strengths S follow from the Born charges and the modes, and are printed in the log of the infrared spectrum.

With ε∞ of 3.422, 3.207 and 3.205 along x, y and z, and without damping, these give the following. A dash marks a negative permittivity, at which no wave travels. Only the diagonal is used, which is approximate in a crystal of this low symmetry.

| cm⁻¹ | ε xx | ε yy | ε zz | k/2π along x, y, z's fields (cm⁻¹) |
| --- | --- | --- | --- | --- |
| 5.4 | 8.67 | 11.61 | 9.95 | 16 18 17 |
| 10.4 | 9.09 | 12.15 | 10.32 | 31 36 33 |
| 15.4 | 11.08 | 13.51 | 11.48 | 51 57 52 |
| 20.4 | 12.19 | 34.71 | 18.75 | 71 120 88 |
| 25.4 | 9.24 | 24.42 | 11.45 | 77 126 86 |
| 30.4 | 8.62 | 11.78 | 11.72 | 89 104 104 |
| 35.4 | -67.16 | -536.74 | -14.56 | – – – |
| 40.4 | 23.70 | 12.29 | 30.86 | 197 142 224 |
| 45.4 | -547.69 | -701.49 | -1091.28 | – – – |
| 50.4 | 5.36 | 8.68 | 4.42 | 117 149 106 |
| 55.4 | 3.42 | 6.03 | 9.60 | 102 136 172 |
| 60.4 | 6.85 | 2.56 | 13.27 | 158 97 220 |
| 65.4 | 7.91 | 10.31 | 20.83 | 184 210 298 |
| 70.4 | 8.30 | -3.60 | 2.80 | 203 – 118 |
| 75.4 | 2.59 | 2.61 | -6.11 | 121 122 – |
| 80.4 | 0.96 | 10.23 | 7.80 | 79 257 225 |
| 85.4 | -24.51 | -0.24 | -333.87 | – – – |
| 90.4 | 0.85 | 15.22 | 4.33 | 83 353 188 |
| 95.4 | 15.14 | 7.80 | 14.97 | 371 266 369 |
| 100.4 | 8.30 | 4.56 | 11.12 | 289 214 335 |
| 105.4 | -9.10 | 11.39 | -5.53 | – 356 – |
| 110.4 | -2.52 | 9.95 | 4.73 | – 348 240 |
| 115.4 | 3.81 | -24.02 | 17.47 | 225 – 482 |
| 120.4 | -8.60 | 1.67 | -2.42 | – 156 – |
| 125.4 | 1.59 | -5.90 | -5.66 | 158 – – |
| 130.4 | 7.15 | -6.54 | 1.33 | 349 – 150 |
| 135.4 | -10.45 | -1.49 | -1.18 | – – – |
| 140.4 | 0.70 | -1.64 | 2.42 | 117 – 218 |
| 145.4 | 0.58 | -3.19 | 0.89 | 111 – 137 |
| 150.4 | -29.25 | -22.71 | -84.29 | – – – |
| 155.4 | 1.79 | -1.63 | -1.04 | 208 – – |
| 160.4 | 3.20 | -0.58 | 1.83 | 287 – 217 |
| 165.4 | 3.28 | 0.81 | 0.94 | 300 149 161 |
| 170.4 | -1.37 | -3.21 | 0.17 | – – 70 |
| 175.4 | 1.65 | 0.15 | -2.67 | 225 67 – |
| 180.4 | 2.24 | 0.47 | 0.66 | 270 124 147 |
| 185.4 | 2.46 | 0.99 | 1.23 | 291 184 206 |
| 190.4 | 2.62 | 1.26 | 1.52 | 308 214 235 |
| 195.4 | 2.75 | 1.46 | 1.73 | 324 236 257 |
| 200.4 | 2.85 | 1.62 | 1.90 | 338 255 276 |
| 205.4 | 2.94 | 1.76 | 2.03 | 352 272 293 |
| 210.4 | 3.02 | 1.88 | 2.15 | 366 288 308 |
| 215.4 | 3.10 | 1.98 | 2.25 | 379 303 323 |
| 220.4 | 3.17 | 2.07 | 2.34 | 392 317 337 |
| 225.4 | 3.23 | 2.16 | 2.42 | 405 331 351 |
| 230.4 | 3.30 | 2.23 | 2.50 | 418 344 364 |
| 235.4 | 3.36 | 2.30 | 2.58 | 431 357 378 |
| 240.4 | 3.42 | 2.37 | 2.65 | 445 370 391 |
| 245.4 | 3.48 | 2.43 | 2.73 | 458 382 406 |
| 250.4 | 3.55 | 2.49 | 2.83 | 472 395 421 |
| 255.4 | 3.63 | 2.55 | 3.00 | 486 408 443 |
| 260.4 | 4.12 | 3.06 | 12.10 | 529 455 906 |
| 265.4 | 3.79 | 2.65 | 2.66 | 517 432 433 |
| 270.4 | 1.08 | 1.34 | 1.48 | 281 313 329 |
| 275.4 | 4.13 | 67.56 | 38.62 | 560 2264 1712 |
| 280.4 | 3.98 | 2.73 | 2.97 | 559 463 483 |
| 285.4 | 4.13 | 2.79 | 3.04 | 580 477 497 |
| 290.4 | 4.32 | 2.85 | 3.15 | 603 490 515 |
| 295.4 | 4.62 | 2.91 | 3.27 | 635 504 535 |
| 300.4 | 4.84 | 2.98 | 3.44 | 661 519 557 |
| 305.4 | 5.41 | 3.08 | 3.59 | 710 536 578 |
| 310.4 | 6.48 | 3.21 | 4.28 | 790 556 642 |
| 315.4 | 25.93 | 3.43 | 13.94 | 1606 584 1178 |
| 320.4 | 3.58 | 3.57 | 2.65 | 606 606 521 |
| 325.4 | 14.04 | 4.69 | 6.81 | 1219 705 849 |
| 330.4 | 2.30 | 1.56 | 1.17 | 501 413 357 |
| 335.4 | 91.44 | 293.71 | 35.61 | 3207 5748 2002 |
| 340.4 | 2.12 | 1.70 | 2.48 | 495 444 536 |
| 345.4 | 3.73 | 2.31 | 3.10 | 667 525 609 |
| 350.4 | 18.44 | 3.34 | 9.30 | 1505 640 1069 |
| 355.4 | 169.13 | 26.01 | 12.04 | 4622 1812 1233 |
| 360.4 | 0.48 | 2.13 | 1.29 | 249 526 409 |
| 365.4 | 1.24 | 1.96 | 1.69 | 406 512 475 |
| 370.4 | 1.79 | 2.44 | 2.24 | 496 578 554 |
| 375.4 | 2.05 | 2.54 | 2.39 | 538 599 580 |
| 380.4 | 2.23 | 2.61 | 2.48 | 568 614 599 |
| 385.4 | 2.35 | 2.65 | 2.54 | 591 627 615 |
| 390.4 | 2.45 | 2.69 | 2.59 | 612 640 629 |
| 395.4 | 2.54 | 2.72 | 2.64 | 630 652 642 |
| 400.4 | 2.60 | 2.74 | 2.67 | 646 663 654 |
| 405.4 | 2.66 | 2.76 | 2.70 | 661 674 666 |
| 410.4 | 2.71 | 2.78 | 2.73 | 676 685 678 |
| 415.4 | 2.75 | 2.80 | 2.75 | 689 695 689 |
| 420.4 | 2.79 | 2.82 | 2.77 | 702 705 700 |
| 425.4 | 2.82 | 2.83 | 2.79 | 715 716 710 |
| 430.4 | 2.85 | 2.84 | 2.81 | 727 726 721 |
| 435.4 | 2.88 | 2.86 | 2.82 | 739 736 731 |
| 440.4 | 2.91 | 2.87 | 2.84 | 751 746 742 |
| 445.4 | 2.93 | 2.88 | 2.85 | 762 756 752 |
| 450.4 | 2.95 | 2.89 | 2.86 | 774 766 762 |
| 455.4 | 2.97 | 2.90 | 2.87 | 785 775 772 |

Where some of the whole tensor's principal values are negative and others positive the crystal is hyperbolic, and guides light on cones. These are the ranges over which the number of negative values stays the same, leaving out those narrower than 3 cm⁻¹:

| From (cm⁻¹) | To (cm⁻¹) | Signs |
| --- | --- | --- |
| 77 | 80 | one principal value negative |
| 170 | 173 | one principal value negative |
| 174 | 178 | one principal value negative |

A flat face binds a surface polariton near where ε rises through −1, and a small sphere resonates where it rises through −2. Taking each axis as if it were isotropic, and leaving out crossings that lie within 1 cm⁻¹ of a mode with strength along that axis:

| Axis | ε = −1 (cm⁻¹) | ε = −2 (cm⁻¹) |
| --- | --- | --- |
| x | 80, 106, 133, 318, 353, 357 | 79, 106, 318, 353, 357 |
| y | 95, 114, 118, 126, 148, 152, 160, 171, 337 | 126, 151, 159 |
| z | 106, 120, 126, 176, 352 | 106, 120, 126, 176 |

With a break of under 0.5 cm⁻¹ taken as none, the widest band in which ε is under −1 is 134.9–138.8 cm⁻¹ along x, 127.6–135.6 cm⁻¹ along y and 132.0–135.5 cm⁻¹ along z. Such a band can end within 1 cm⁻¹ of a mode, and so at a crossing that the table leaves out.

Along y the end at 135.6 cm⁻¹ is only a weak mode's break. With breaks of under 2 cm⁻¹ passed over, as a little damping would close them, the band goes on to 139 cm⁻¹.

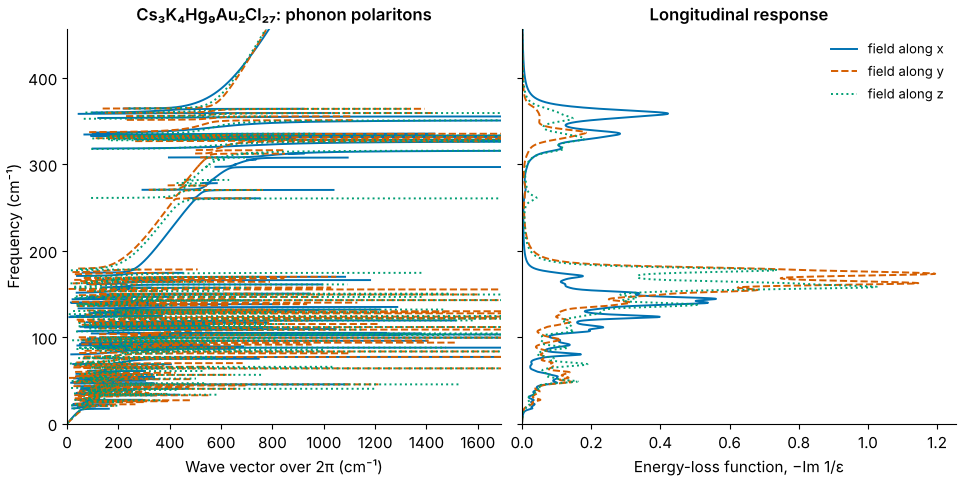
Left: the dispersion of light in ordering F1-1 (P1), without damping, for a field along each Cartesian axis. No wave travels where a curve is missing. Right: the energy-loss function with the assumed widths, which peaks at the longitudinal frequencies.

The widest ranges over which it is hyperbolic without a break, on a grid with steps of 0.08 cm⁻¹, are 131–140, 174–182 and 149–157 cm⁻¹.

## Ordering F1-2 (P1)

It stands for 38% of the polymorph at 300 K. Its modes are its own, so what follows isn't averaged with other orderings.

The modes are from r²SCAN+rVV10, and the response to a field from r²SCAN, in our DFT code.

Light and a polar vibration of the same frequency mix into a phonon polariton. Its wave vector is k = 2πν√ε(ν), where ε(ν) is ε∞ plus each mode's S/(ν₀² − ν²). The strengths S follow from the Born charges and the modes, and are printed in the log of the infrared spectrum.

With ε∞ of 3.423, 3.205 and 3.198 along x, y and z, and without damping, these give the following. A dash marks a negative permittivity, at which no wave travels. Only the diagonal is used, which is approximate in a crystal of this low symmetry.

| cm⁻¹ | ε xx | ε yy | ε zz | k/2π along x, y, z's fields (cm⁻¹) |
| --- | --- | --- | --- | --- |
| 5.4 | 8.75 | 11.63 | 9.96 | 16 18 17 |
| 10.4 | 9.21 | 12.20 | 10.34 | 32 36 33 |
| 15.4 | 11.38 | 14.02 | 11.72 | 52 58 53 |
| 20.4 | 6.04 | 14.64 | 6.69 | 50 78 53 |
| 25.4 | 5.97 | 0.96 | 10.74 | 62 25 83 |
| 30.4 | 8.63 | 15.49 | 27.05 | 89 120 158 |
| 35.4 | -4.49 | -9.49 | -6.38 | – – – |
| 40.4 | 10.58 | 22.76 | 28.74 | 131 193 217 |
| 45.4 | -25.38 | -25.35 | -54.18 | – – – |
| 50.4 | 16.46 | 5.66 | 8.00 | 204 120 143 |
| 55.4 | 5.77 | -6.62 | 5.86 | 133 – 134 |
| 60.4 | 6.26 | 10.83 | 5.56 | 151 199 142 |
| 65.4 | 0.93 | 0.22 | 2.14 | 63 30 96 |
| 70.4 | 7.51 | 8.04 | -7.11 | 193 200 – |
| 75.4 | 15.72 | 12.01 | 8.06 | 299 261 214 |
| 80.4 | -0.58 | 0.00 | 6.16 | – 1 199 |
| 85.4 | 4.90 | 8.22 | 21.24 | 189 245 394 |
| 90.4 | 4.86 | 12.17 | 6.51 | 199 315 231 |
| 95.4 | 2.64 | -8.07 | 5.96 | 155 – 233 |
| 100.4 | 4.07 | 6.73 | 6.73 | 203 261 260 |
| 105.4 | -17.07 | 8.39 | -20.92 | – 305 – |
| 110.4 | 5.09 | -0.08 | 7.32 | 249 – 299 |
| 115.4 | 8.01 | 13.41 | 4.22 | 327 423 237 |
| 120.4 | -11.35 | 0.93 | -5.74 | – 116 – |
| 125.4 | 1.68 | 16.61 | 1.21 | 162 511 138 |
| 130.4 | 5.08 | -4.77 | 10.19 | 294 – 416 |
| 135.4 | -29.75 | -21.81 | -9.66 | – – – |
| 140.4 | 1.28 | 0.65 | 1.54 | 159 113 174 |
| 145.4 | 0.09 | -2.06 | 0.98 | 44 – 144 |
| 150.4 | 4.27 | 1.06 | 17.10 | 311 155 622 |
| 155.4 | 1.61 | 2.96 | -0.85 | 197 267 – |
| 160.4 | 0.60 | -0.97 | -3.30 | 124 – – |
| 165.4 | 1.64 | -1.49 | 0.48 | 212 – 115 |
| 170.4 | -1.65 | -2.09 | -1.22 | – – – |
| 175.4 | 1.94 | 0.89 | 1.44 | 244 166 210 |
| 180.4 | 2.30 | 0.68 | 2.38 | 274 148 278 |
| 185.4 | 2.43 | 1.07 | -0.05 | 289 191 – |
| 190.4 | 2.61 | 1.31 | 1.25 | 308 218 213 |
| 195.4 | 2.74 | 1.49 | 1.60 | 324 239 247 |
| 200.4 | 2.85 | 1.65 | 1.81 | 338 257 270 |
| 205.4 | 2.94 | 1.78 | 1.97 | 352 274 288 |
| 210.4 | 3.02 | 1.89 | 2.10 | 366 290 305 |
| 215.4 | 3.10 | 2.00 | 2.21 | 379 304 320 |
| 220.4 | 3.16 | 2.09 | 2.30 | 392 318 334 |
| 225.4 | 3.23 | 2.17 | 2.39 | 405 332 348 |
| 230.4 | 3.29 | 2.24 | 2.47 | 418 345 362 |
| 235.4 | 3.36 | 2.31 | 2.54 | 431 358 376 |
| 240.4 | 3.42 | 2.37 | 2.62 | 444 370 389 |
| 245.4 | 3.48 | 2.43 | 2.69 | 458 383 403 |
| 250.4 | 3.55 | 2.49 | 2.77 | 472 395 417 |
| 255.4 | 3.62 | 2.55 | 2.88 | 486 408 434 |
| 260.4 | 3.72 | 2.63 | 3.14 | 502 422 461 |
| 265.4 | 3.83 | 2.60 | 2.30 | 519 428 402 |
| 270.4 | 3.67 | 2.65 | 2.67 | 518 440 442 |
| 275.4 | 3.85 | 2.53 | 2.81 | 540 438 462 |
| 280.4 | 3.98 | 2.73 | 2.93 | 559 463 480 |
| 285.4 | 4.13 | 2.80 | 3.12 | 580 477 504 |
| 290.4 | 4.36 | 2.85 | 3.12 | 606 491 513 |
| 295.4 | 4.45 | 2.92 | 3.23 | 623 504 531 |
| 300.4 | 4.73 | 2.99 | 3.39 | 653 519 553 |
| 305.4 | 5.23 | 3.07 | 3.59 | 698 535 579 |
| 310.4 | 6.07 | 3.19 | 4.04 | 765 554 624 |
| 315.4 | 9.39 | 3.38 | 5.25 | 966 580 723 |
| 320.4 | -1.60 | 3.54 | 0.40 | – 602 203 |
| 325.4 | -3.75 | 4.38 | -2.18 | – 681 – |
| 330.4 | -5.34 | -1.17 | 2.42 | – – 514 |
| 335.4 | -31.04 | -52.86 | 2.17 | – – 494 |
| 340.4 | 1.24 | 1.68 | 2.20 | 380 442 505 |
| 345.4 | 10.35 | 2.46 | 6.71 | 1111 542 895 |
| 350.4 | 1.80 | 2.59 | 1.88 | 470 564 480 |
| 355.4 | -2.90 | 1.69 | 1.45 | – 462 428 |
| 360.4 | 1.03 | 2.47 | 2.30 | 365 566 546 |
| 365.4 | 3.46 | 4.33 | 5.08 | 679 760 823 |
| 370.4 | 1.75 | 2.38 | 2.15 | 490 571 543 |
| 375.4 | 2.05 | 2.52 | 2.37 | 538 596 577 |
| 380.4 | 2.23 | 2.59 | 2.47 | 568 613 598 |
| 385.4 | 2.36 | 2.64 | 2.54 | 592 627 614 |
| 390.4 | 2.46 | 2.68 | 2.59 | 613 639 628 |
| 395.4 | 2.54 | 2.71 | 2.63 | 630 651 641 |
| 400.4 | 2.61 | 2.74 | 2.67 | 647 662 654 |
| 405.4 | 2.67 | 2.76 | 2.70 | 662 674 666 |
| 410.4 | 2.71 | 2.78 | 2.72 | 676 684 677 |
| 415.4 | 2.76 | 2.80 | 2.74 | 690 695 688 |
| 420.4 | 2.79 | 2.81 | 2.76 | 703 705 699 |
| 425.4 | 2.83 | 2.83 | 2.78 | 715 715 710 |
| 430.4 | 2.86 | 2.84 | 2.80 | 728 726 720 |
| 435.4 | 2.88 | 2.85 | 2.82 | 740 736 731 |
| 440.4 | 2.91 | 2.87 | 2.83 | 751 746 741 |
| 445.4 | 2.93 | 2.88 | 2.84 | 763 756 751 |
| 450.4 | 2.95 | 2.89 | 2.86 | 774 765 761 |
| 455.4 | 2.97 | 2.90 | 2.87 | 785 775 771 |

Where some of the whole tensor's principal values are negative and others positive the crystal is hyperbolic, and guides light on cones. These are the ranges over which the number of negative values stays the same, leaving out those narrower than 3 cm⁻¹:

| From (cm⁻¹) | To (cm⁻¹) | Signs |
| --- | --- | --- |
| 123 | 126 | one principal value negative |
| 139 | 142 | one principal value negative |
| 170 | 175 | one principal value negative |
| 183 | 187 | one principal value negative |
| 346 | 350 | one principal value negative |

A flat face binds a surface polariton near where ε rises through −1, and a small sphere resonates where it rises through −2. Taking each axis as if it were isotropic, and leaving out crossings that lie within 1 cm⁻¹ of a mode with strength along that axis:

| Axis | ε = −1 (cm⁻¹) | ε = −2 (cm⁻¹) |
| --- | --- | --- |
| x | 134, 139, 321, 339, 348, 356 | 103, 134, 320, 348, 356 |
| y | 96, 124, 139, 146, 152, 160, 171, 337 | 96, 109, 124, 134 |
| z | 109, 125, 148, 185, 320 | 68, 109, 124, 148, 320 |

With a break of under 0.5 cm⁻¹ taken as none, the widest band in which ε is under −1 is 119.7–123.3 cm⁻¹ along x, 126.3–134.4 cm⁻¹ along y and 150.7–155.2 cm⁻¹ along z. Such a band can end within 1 cm⁻¹ of a mode, and so at a crossing that the table leaves out.

Along y the end at 134.4 cm⁻¹ is only a weak mode's break. With breaks of under 2 cm⁻¹ passed over, as a little damping would close them, the band goes on to 139.4 cm⁻¹.

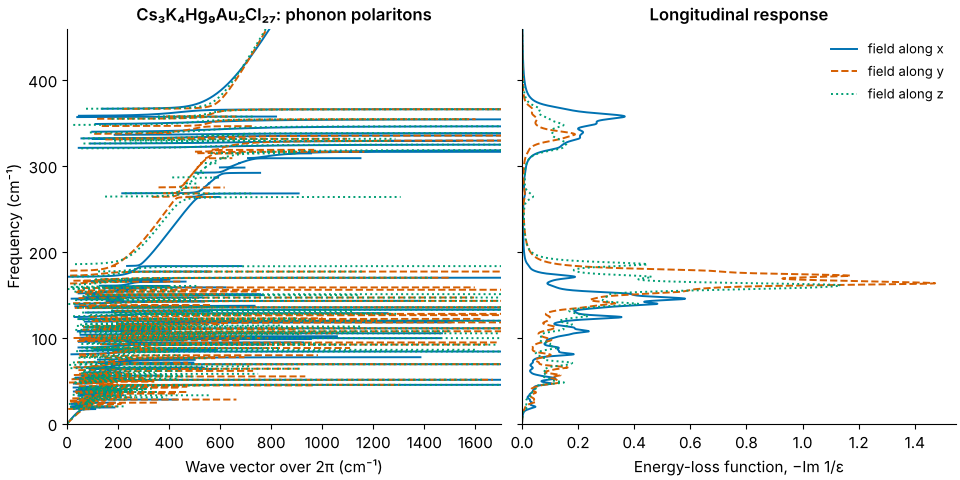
Left: the dispersion of light in ordering F1-2 (P1), without damping, for a field along each Cartesian axis. No wave travels where a curve is missing. Right: the energy-loss function with the assumed widths, which peaks at the longitudinal frequencies.

The widest ranges over which it is hyperbolic without a break, on a grid with steps of 0.08 cm⁻¹, are 142–164, 105–113 and 131–137 cm⁻¹.

## Ordering F1-4 (P1)

It stands for 10% of the polymorph at 300 K. Its modes are its own, so what follows isn't averaged with other orderings.

The modes are from r²SCAN+rVV10, and the response to a field from r²SCAN, in our DFT code.

Light and a polar vibration of the same frequency mix into a phonon polariton. Its wave vector is k = 2πν√ε(ν), where ε(ν) is ε∞ plus each mode's S/(ν₀² − ν²). The strengths S follow from the Born charges and the modes, and are printed in the log of the infrared spectrum.

With ε∞ of 3.417, 3.184 and 3.199 along x, y and z, and without damping, these give the following. A dash marks a negative permittivity, at which no wave travels. Only the diagonal is used, which is approximate in a crystal of this low symmetry.

| cm⁻¹ | ε xx | ε yy | ε zz | k/2π along x, y, z's fields (cm⁻¹) |
| --- | --- | --- | --- | --- |
| 5.4 | 8.39 | 11.18 | 9.64 | 16 18 17 |
| 10.4 | 8.72 | 11.71 | 9.93 | 31 36 33 |
| 15.4 | 10.45 | 13.15 | 10.81 | 50 56 51 |
| 20.4 | 7.63 | 8.49 | 10.49 | 56 59 66 |
| 25.4 | 12.23 | 85.44 | 22.78 | 89 235 121 |
| 30.4 | 8.97 | 12.01 | 10.68 | 91 105 99 |
| 35.4 | 38.72 | 21.09 | 62.47 | 220 163 280 |
| 40.4 | 7.22 | 8.94 | 14.47 | 109 121 154 |
| 45.4 | 14.84 | 12.97 | 18.51 | 175 163 195 |
| 50.4 | 7.37 | 2.29 | 10.42 | 137 76 163 |
| 55.4 | 4.00 | 9.58 | 3.00 | 111 171 96 |
| 60.4 | 5.22 | 8.07 | 7.32 | 138 172 163 |
| 65.4 | 7.72 | 2.64 | -0.34 | 182 106 – |
| 70.4 | 7.28 | 2.01 | 7.00 | 190 100 186 |
| 75.4 | 12.77 | 56.77 | 9.52 | 269 568 233 |
| 80.4 | 27.32 | 12.92 | 10.12 | 420 289 256 |
| 85.4 | 5.80 | 5.08 | 14.48 | 206 192 325 |
| 90.4 | 36.74 | 17.64 | 26.30 | 548 380 464 |
| 95.4 | -19.00 | -0.63 | -64.14 | – – – |
| 100.4 | -33.06 | 2.19 | -1.43 | – 148 – |
| 105.4 | -4.81 | 0.99 | 1.54 | – 105 131 |
| 110.4 | 4.45 | 13.88 | -0.47 | 233 411 – |
| 115.4 | -33.05 | -100.51 | -6.73 | – – – |
| 120.4 | -205.63 | -1755.38 | 4.24 | – – 248 |
| 125.4 | 3.06 | 2.11 | 0.75 | 219 182 108 |
| 130.4 | -1.08 | -7.18 | -6.34 | – – – |
| 135.4 | 6.85 | -0.12 | 19.10 | 354 – 592 |
| 140.4 | 5.33 | 0.40 | 11.25 | 324 89 471 |
| 145.4 | 0.17 | -3.36 | -4.58 | 59 – – |
| 150.4 | 0.38 | -4.83 | -1.84 | 92 – – |
| 155.4 | 10.86 | 0.87 | 0.91 | 512 145 148 |
| 160.4 | 2.11 | 4.02 | 12.97 | 233 321 578 |
| 165.4 | 2.88 | -0.37 | 0.73 | 281 – 141 |
| 170.4 | 2.21 | 2.06 | 0.87 | 253 245 159 |
| 175.4 | 0.97 | -1.75 | 1.05 | 173 – 180 |
| 180.4 | 1.93 | 0.54 | -6.21 | 251 133 – |
| 185.4 | 2.48 | 0.98 | 1.15 | 292 183 199 |
| 190.4 | 2.64 | 1.25 | 1.52 | 309 213 235 |
| 195.4 | 2.75 | 1.45 | 1.73 | 324 235 257 |
| 200.4 | 2.85 | 1.62 | 1.90 | 339 255 276 |
| 205.4 | 2.94 | 1.75 | 2.03 | 352 272 292 |
| 210.4 | 3.02 | 1.87 | 2.14 | 366 288 308 |
| 215.4 | 3.09 | 1.98 | 2.24 | 379 303 322 |
| 220.4 | 3.16 | 2.07 | 2.33 | 392 317 336 |
| 225.4 | 3.22 | 2.15 | 2.41 | 405 331 350 |
| 230.4 | 3.29 | 2.23 | 2.48 | 418 344 363 |
| 235.4 | 3.35 | 2.30 | 2.55 | 431 357 376 |
| 240.4 | 3.41 | 2.36 | 2.62 | 444 369 389 |
| 245.4 | 3.47 | 2.42 | 2.69 | 457 382 403 |
| 250.4 | 3.53 | 2.48 | 2.77 | 471 394 417 |
| 255.4 | 3.60 | 2.54 | 2.86 | 485 407 432 |
| 260.4 | 3.69 | 2.63 | 3.05 | 500 422 455 |
| 265.4 | 3.60 | 2.31 | 1.67 | 504 404 343 |
| 270.4 | 2.84 | 2.39 | 2.75 | 456 418 449 |
| 275.4 | 3.83 | 2.66 | 2.42 | 539 449 429 |
| 280.4 | 3.89 | 2.73 | 2.94 | 553 463 481 |
| 285.4 | 4.07 | 2.78 | 3.07 | 576 476 500 |
| 290.4 | 4.22 | 2.84 | 3.09 | 597 489 511 |
| 295.4 | 4.56 | 2.90 | 3.23 | 631 503 531 |
| 300.4 | 4.70 | 2.96 | 3.40 | 651 517 554 |
| 305.4 | 5.04 | 3.04 | 3.53 | 686 532 574 |
| 310.4 | 5.74 | 3.15 | 3.88 | 744 551 611 |
| 315.4 | 7.45 | 3.28 | 4.71 | 861 571 685 |
| 320.4 | 32.95 | 3.65 | 16.96 | 1839 612 1319 |
| 325.4 | 2.88 | 4.09 | 2.20 | 553 658 482 |
| 330.4 | 4.78 | 8.01 | 2.57 | 722 935 530 |
| 335.4 | 19.97 | 30.13 | 3.01 | 1499 1841 582 |
| 340.4 | -3.45 | 1.47 | 0.11 | – 413 112 |
| 345.4 | 3.35 | 2.25 | 3.01 | 633 518 599 |
| 350.4 | 88.41 | 8.96 | 36.87 | 3295 1049 2128 |
| 355.4 | -0.51 | 2.56 | 1.76 | – 569 471 |
| 360.4 | 1.34 | 8.80 | 6.37 | 417 1069 909 |
| 365.4 | 1.56 | 2.36 | 2.11 | 456 561 531 |
| 370.4 | 1.88 | 2.48 | 2.29 | 508 584 561 |
| 375.4 | 2.10 | 2.55 | 2.41 | 543 600 582 |
| 380.4 | 2.25 | 2.60 | 2.48 | 571 614 600 |
| 385.4 | 2.37 | 2.64 | 2.54 | 593 627 615 |
| 390.4 | 2.46 | 2.68 | 2.59 | 613 639 628 |
| 395.4 | 2.54 | 2.70 | 2.63 | 630 650 641 |
| 400.4 | 2.61 | 2.73 | 2.66 | 646 661 654 |
| 405.4 | 2.66 | 2.75 | 2.69 | 661 672 665 |
| 410.4 | 2.71 | 2.77 | 2.72 | 676 683 677 |
| 415.4 | 2.75 | 2.79 | 2.74 | 689 693 688 |
| 420.4 | 2.79 | 2.80 | 2.76 | 702 704 699 |
| 425.4 | 2.82 | 2.82 | 2.78 | 715 714 709 |
| 430.4 | 2.85 | 2.83 | 2.80 | 727 724 720 |
| 435.4 | 2.88 | 2.84 | 2.81 | 739 734 730 |
| 440.4 | 2.90 | 2.85 | 2.83 | 751 744 741 |
| 445.4 | 2.93 | 2.86 | 2.84 | 762 754 751 |
| 450.4 | 2.95 | 2.87 | 2.85 | 773 763 761 |

Where some of the whole tensor's principal values are negative and others positive the crystal is hyperbolic, and guides light on cones. These are the ranges over which the number of negative values stays the same, leaving out those narrower than 3 cm⁻¹:

| From (cm⁻¹) | To (cm⁻¹) | Signs |
| --- | --- | --- |
| 150 | 155 | two negative |
| 156 | 160 | one principal value negative |
| 175 | 179 | one principal value negative |
| 180 | 183 | one principal value negative |
| 321 | 325 | one principal value negative |
| 351 | 354 | one principal value negative |

A flat face binds a surface polariton near where ε rises through −1, and a small sphere resonates where it rises through −2. Taking each axis as if it were isotropic, and leaving out crossings that lie within 1 cm⁻¹ of a mode with strength along that axis:

| Axis | ε = −1 (cm⁻¹) | ε = −2 (cm⁻¹) |
| --- | --- | --- |
| x | 87, 102, 122, 127, 324, 341 | 87, 102, 323, 341 |
| y | 122, 125, 146, 153, 165, 176, 337 | 122, 125, 152, 165 |
| z | 114, 122, 125, 152, 323, 352 | 114, 122, 323, 352 |

With a break of under 0.5 cm⁻¹ taken as none, the widest band in which ε is under −1 is 350.6–354.7 cm⁻¹ along x, 128.7–135.5 cm⁻¹ along y and 141.5–151.7 cm⁻¹ along z. Such a band can end within 1 cm⁻¹ of a mode, and so at a crossing that the table leaves out.

Along y the end at 135.5 cm⁻¹ is only a weak mode's break. With breaks of under 2 cm⁻¹ passed over, as a little damping would close them, the band goes on to 153.1 cm⁻¹.

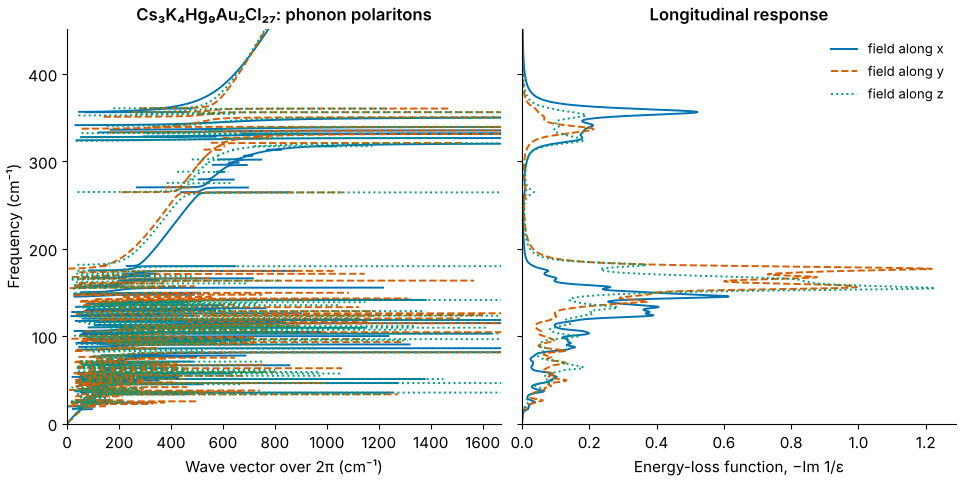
Left: the dispersion of light in ordering F1-4 (P1), without damping, for a field along each Cartesian axis. No wave travels where a curve is missing. Right: the energy-loss function with the assumed widths, which peaks at the longitudinal frequencies.

The widest ranges over which it is hyperbolic without a break, on a grid with steps of 0.08 cm⁻¹, are 150–164, 126–140 and 142–150 cm⁻¹.
